# Permittivity and Born charges: Cr2Se2O7, polymorph S1

The nominal charges in Cr2Se2O7 are Cr +3, Se +4 and O -2.

## The electrons' response

A steady field polarises the electrons while the nuclei stay where they are. Density-functional perturbation theory gives that response, local fields included, here in HSE06 in our DFT code, starting from a mesh of 4×3×3 k-points. The cell is the one that was relaxed for the vibrations, in r²SCAN+rVV10 with a Hubbard U of 3.59 eV on Cr, and the axes are its Cartesian ones. The gap in this run is 3.96 eV.

It printed the following, with the sites numbered from 0 in the order O1, O2, O3, O4, O5, O6, O7, O8, O9, O10, O11, O12, O13, O14, Cr1, Cr2, Cr3, Cr4, Se1, Se2, Se3, Se4.

```
  ε∞ (high-frequency dielectric tensor):
        3.805496    -0.140877    -0.074912
       -0.140875     3.915879     0.034026
       -0.074916     0.034027     4.067992
  Born effective charges Z* (e; rows j = field, columns β = displacement):
    site 0:
        -1.55876    0.11803    0.21062
         0.06762   -1.61074    0.55276
         0.56164    1.34343   -3.07761
    site 1:
        -1.55876    0.11803    0.21062
         0.06762   -1.61074    0.55276
         0.56164    1.34343   -3.07761
    site 2:
        -1.72933    0.85854    0.10309
         1.24261   -2.18690   -0.19193
         0.33001   -0.17179   -1.10690
    site 3:
        -1.57384    0.30807    0.54493
         0.46120   -1.56749    0.93538
         0.22023    0.69347   -2.54406
    site 4:
        -1.89959    0.67667    0.84141
         0.04782   -1.59352   -0.64983
         0.62687   -1.27324   -2.07488
    site 5:
        -2.50787   -0.39635   -0.95704
         0.26409   -0.99171    0.01968
        -1.17044   -0.30926   -1.62709
    site 6:
        -2.15260   -0.76525   -0.48233
        -0.76661   -1.72952   -0.85988
        -0.38554   -0.79269   -2.29752
    site 7:
        -0.90853    0.18482    0.03954
        -0.47569   -3.48727    0.23601
         0.08763    0.63941   -0.83670
    site 8:
        -0.90853    0.18482    0.03954
        -0.47569   -3.48727    0.23601
         0.08763    0.63941   -0.83670
    site 9:
        -2.15260   -0.76525   -0.48233
        -0.76661   -1.72952   -0.85988
        -0.38554   -0.79269   -2.29751
    site 10:
        -2.50787   -0.39635   -0.95704
         0.26409   -0.99171    0.01968
        -1.17044   -0.30926   -1.62710
    site 11:
        -1.89959    0.67667    0.84141
         0.04782   -1.59352   -0.64983
         0.62686   -1.27324   -2.07488
    site 12:
        -1.57384    0.30807    0.54493
         0.46120   -1.56749    0.93538
         0.22023    0.69347   -2.54406
    site 13:
        -1.72933    0.85854    0.10309
         1.24261   -2.18689   -0.19193
         0.33001   -0.17179   -1.10690
    site 14:
         4.03837    0.60932    0.51291
        -0.19604    3.51234   -0.05000
         0.15113   -0.12760    3.26410
    site 15:
         4.03837    0.60932    0.51291
        -0.19604    3.51234   -0.05000
         0.15113   -0.12760    3.26410
    site 16:
         3.09275   -0.63609   -0.08575
        -0.17044    3.33858    0.29855
        -0.15669    0.42719    3.27266
    site 17:
         3.09275   -0.63609   -0.08575
        -0.17044    3.33858    0.29855
        -0.15669    0.42719    3.27266
    site 18:
         2.02184   -0.28335   -0.56473
        -0.03745    4.19368   -0.00489
        -0.32654   -0.43608    2.89035
    site 19:
         2.02184   -0.28335   -0.56474
        -0.03745    4.19368   -0.00489
        -0.32654   -0.43608    2.89035
    site 20:
         3.17756   -0.67441   -0.16265
        -0.43712    2.12255   -0.28585
         0.06171    0.00716    4.13765
    site 21:
         3.17756   -0.67441   -0.16265
        -0.43712    2.12255   -0.28585
         0.06171    0.00716    4.13765
  Z* charge neutrality: 2.502e-4 e pre-enforcement
```

The principal values of the electronic permittivity ε∞ are 3.704, 3.966 and 4.119, with a mean of 3.930. Their square roots, 1.925, 1.992 and 2.029, are the refractive indices well below the gap and above the vibrations.

The log of the vibrations tells of the spins and the U.

With spin, this code has no perturbation theory for an electric field in r²SCAN, so that is in the hybrid HSE06, without a U, on the same structure and in the same spin order.

## Born charges

A Born charge Z*(αβ) is the dipole along α that appears for each Å that the atom moves along β, which is also the force along β in a field along α. The charges have to sum to zero over the cell. Our DFT code's raw ones missed that by 0.00025 e, which it took off itself. The printed tensors come to the following in e, for one atom of each site:

| Site | Atoms | Mean | Principal values of the symmetric part |
| --- | --- | --- | --- |
| O1 | 2 | -2.082 | -3.59 -1.64 -1.02 |
| O3 | 2 | -1.674 | -3.07 -1.08 -0.87 |
| O4 | 2 | -1.895 | -3.02 -1.90 -0.76 |
| O5 | 2 | -1.856 | -3.29 -1.47 -0.81 |
| O6 | 2 | -1.709 | -3.23 -1.04 -0.86 |
| O7 | 2 | -2.060 | -3.42 -1.79 -0.98 |
| O8 | 2 | -1.744 | -3.57 -0.91 -0.76 |
| Cr1 | 2 | 3.605 | 3.08 3.53 4.20 |
| Cr3 | 2 | 3.235 | 2.76 3.08 3.87 |
| Se1 | 2 | 3.035 | 1.81 3.06 4.23 |
| Se3 | 2 | 3.146 | 1.87 3.42 4.15 |

The mean Born charges are -1.86 on O (nominally -2), +3.42 on Cr (nominally +3) and +3.09 on Se (nominally +4). A Born charge differs from the ion's own charge because electrons shift along the bonds as their lengths change. The nominal charges are only those assumed for the formula, and needn't be the ions' own.

## The lattice's part

In a slow field the ions move too, along the modes that were calculated for the vibrations at Γ. A mode with the mass-weighted eigenvector e has the dipole p(α) = Σ Z*(αβ) e(β)/√m, summed over the atoms, and adds 4π(e²/4πε₀) p(α) p(β)/(V ω²) to the permittivity, where e²/4πε₀ = 14.400 eV Å.

For the mode that adds most, at 592 cm⁻¹ (Au), |p|² is 2.24101 e²/amu, ω² is 1.29005 eV/Å²/amu and V is 278.02 Å³. So it adds 4π × 14.400 × 2.24101/(278.02 × 1.29005) = 1.131 to the trace, or 0.377 to the mean. All the real modes that carry a dipole follow.

| cm⁻¹ | Symmetry | Dipole p (e/√amu) | Δε xx | yy | zz | yz | xz | xy | Mean |
| --- | --- | --- | --- | --- | --- | --- | --- | --- | --- |
| 132.5 | Au | 0.0528 0.0177 -0.0147 | 0.028 | 0.003 | 0.002 | -0.003 | -0.008 | 0.009 | 0.011 |
| 139.8 | Au | -0.0124 -0.0004 0.1271 | 0.001 | 0.000 | 0.146 | 0.000 | -0.014 | 0.000 | 0.049 |
| 165.2 | Au | 0.0083 0.2021 0.1747 | 0.000 | 0.265 | 0.198 | 0.229 | 0.009 | 0.011 | 0.154 |
| 182.6 | Au | -0.0352 0.0177 -0.0601 | 0.007 | 0.002 | 0.019 | -0.006 | 0.011 | -0.003 | 0.009 |
| 192.4 | Au | -0.0138 0.0739 0.0658 | 0.001 | 0.026 | 0.021 | 0.023 | -0.004 | -0.005 | 0.016 |
| 221.0 | Au | 0.0447 0.1018 -0.2099 | 0.007 | 0.038 | 0.160 | -0.077 | -0.034 | 0.016 | 0.068 |
| 229.0 | Au | 0.0012 -0.1187 0.1280 | 0.000 | 0.048 | 0.055 | -0.051 | 0.001 | 0.000 | 0.034 |
| 270.3 | Au | 0.3498 0.0882 0.2675 | 0.296 | 0.019 | 0.173 | 0.057 | 0.227 | 0.075 | 0.163 |
| 277.7 | Au | -0.0682 0.0068 -0.0351 | 0.011 | 0.000 | 0.003 | -0.001 | 0.005 | -0.001 | 0.005 |
| 287.3 | Au | -0.0998 0.1348 -0.1455 | 0.021 | 0.039 | 0.045 | -0.042 | 0.031 | -0.029 | 0.035 |
| 302.9 | Au | 0.2853 0.0094 -0.2771 | 0.157 | 0.000 | 0.148 | -0.005 | -0.153 | 0.005 | 0.102 |
| 318.1 | Au | -0.2706 -0.2380 -0.0334 | 0.128 | 0.099 | 0.002 | 0.014 | 0.016 | 0.113 | 0.076 |
| 351.3 | Au | -0.1575 0.3416 -0.0256 | 0.036 | 0.167 | 0.001 | -0.013 | 0.006 | -0.077 | 0.068 |
| 364.7 | Au | -0.3638 0.3101 0.0991 | 0.176 | 0.128 | 0.013 | 0.041 | -0.048 | -0.150 | 0.106 |
| 372.3 | Au | -0.3078 0.2967 0.3517 | 0.121 | 0.112 | 0.158 | 0.133 | -0.138 | -0.117 | 0.130 |
| 395.9 | Au | -0.1131 -0.2962 -0.1985 | 0.014 | 0.099 | 0.044 | 0.066 | 0.025 | 0.038 | 0.053 |
| 414.8 | Au | -0.0153 0.6580 -0.4677 | 0.000 | 0.445 | 0.225 | -0.317 | 0.007 | -0.010 | 0.224 |
| 451.2 | Au | 0.0134 0.4299 -0.4743 | 0.000 | 0.161 | 0.196 | -0.177 | -0.006 | 0.005 | 0.119 |
| 470.7 | Au | -0.7038 0.0403 -0.0423 | 0.396 | 0.001 | 0.001 | -0.001 | 0.024 | -0.023 | 0.133 |
| 521.5 | Au | 0.0130 0.5865 0.3346 | 0.000 | 0.224 | 0.073 | 0.128 | 0.003 | 0.005 | 0.099 |
| 526.2 | Au | 0.1829 -0.1832 0.4608 | 0.021 | 0.021 | 0.136 | -0.054 | 0.054 | -0.021 | 0.060 |
| 553.6 | Au | -1.2177 0.2918 0.4294 | 0.856 | 0.049 | 0.106 | 0.072 | -0.302 | -0.205 | 0.337 |
| 592.3 | Au | -0.2011 -0.5544 1.3759 | 0.020 | 0.155 | 0.955 | -0.385 | -0.140 | 0.056 | 0.377 |
| 609.3 | Au | -0.0027 0.1323 -1.5222 | 0.000 | 0.008 | 1.105 | -0.096 | 0.002 | 0.000 | 0.371 |
| 644.9 | Au | -0.5138 -1.3112 -0.4202 | 0.112 | 0.732 | 0.075 | 0.234 | 0.092 | 0.287 | 0.306 |
| 707.6 | Au | -1.0821 0.9347 -0.1856 | 0.414 | 0.309 | 0.012 | -0.061 | 0.071 | -0.357 | 0.245 |
| 761.7 | Au | 0.1720 -0.9686 -0.3779 | 0.009 | 0.286 | 0.044 | 0.112 | -0.020 | -0.051 | 0.113 |
| 773.4 | Au | -0.5842 -0.2425 -0.2629 | 0.101 | 0.017 | 0.020 | 0.019 | 0.045 | 0.042 | 0.046 |
| 846.2 | Au | -0.3571 0.0664 -0.3397 | 0.032 | 0.001 | 0.029 | -0.006 | 0.030 | -0.006 | 0.020 |
| 855.1 | Au | 0.5582 0.3620 0.1255 | 0.075 | 0.032 | 0.004 | 0.011 | 0.017 | 0.049 | 0.037 |

With ε∞, the static permittivity is:

```
 6.848  -0.486  -0.265
-0.486   7.403  -0.121
-0.265  -0.121   8.238
```

Its principal values are 6.52, 7.68 and 8.29, with a mean of 7.50, of which the lattice gives 48%. It is the value at fixed cell shape, harmonic and at 0 K.

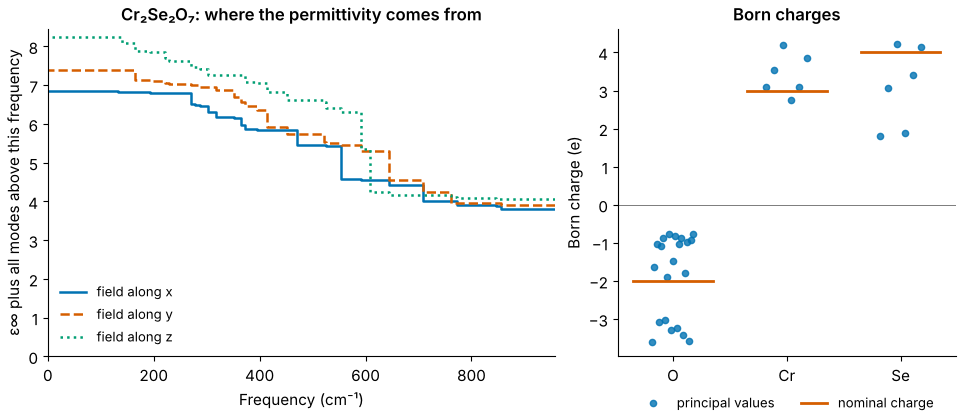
Left: the diagonal entries of the permittivity of polymorph S1 of Cr2Se2O7, as ε∞ plus what each real polar mode adds, summed from the highest mode down, so that they reach the static values at zero frequency. Right: the three principal values of the Born charge of each site, by element.

## Longitudinal modes

A long longitudinal wave of polarisation carries its own field, which stiffens it. For a wave along the unit vector q, the dynamical matrix gains 4π(e²/4πε₀) (q·p)(q·p)′/(V q·ε∞·q) between any two polar modes. The table has the polar modes' frequencies in cm⁻¹, in order, without that field and for waves along each axis. A row needn't be one mode throughout, since the field mixes them.

| No field | q along x | q along y | q along z |
| --- | --- | --- | --- |
| 132.5 | 132.7 | 132.5 | 132.5 |
| 139.8 | 139.8 | 139.8 | 140.9 |
| 165.2 | 165.2 | 168.0 | 167.1 |
| 182.6 | 182.7 | 182.6 | 182.8 |
| 192.4 | 192.4 | 192.8 | 192.6 |
| 221.0 | 221.1 | 221.5 | 222.9 |
| 229.0 | 229.0 | 229.8 | 230.0 |
| 270.3 | 274.6 | 270.6 | 272.8 |
| 277.7 | 278.0 | 277.7 | 277.7 |
| 287.3 | 287.7 | 287.9 | 288.1 |
| 302.9 | 305.8 | 302.9 | 305.8 |
| 318.1 | 321.4 | 319.8 | 318.2 |
| 351.3 | 352.0 | 353.8 | 351.3 |
| 364.7 | 367.7 | 366.8 | 364.9 |
| 372.3 | 377.7 | 375.3 | 375.3 |
| 395.9 | 396.4 | 397.7 | 396.7 |
| 414.8 | 414.8 | 427.6 | 419.8 |
| 451.2 | 451.2 | 458.5 | 456.3 |
| 470.7 | 482.1 | 470.8 | 470.7 |
| 521.5 | 521.5 | 525.5 | 522.4 |
| 526.2 | 526.6 | 531.0 | 529.3 |
| 553.6 | 588.3 | 555.7 | 555.4 |
| 592.3 | 600.7 | 597.3 | 599.7 |
| 609.3 | 609.3 | 609.6 | 642.9 |
| 644.9 | 653.4 | 676.4 | 705.7 |
| 707.6 | 744.4 | 732.5 | 739.1 |
| 761.7 | 762.6 | 772.7 | 769.5 |
| 773.4 | 797.6 | 827.5 | 796.0 |
| 846.2 | 848.4 | 846.5 | 852.7 |
| 855.1 | 880.2 | 872.1 | 859.6 |

The Lyddane–Sachs–Teller relation checks the bookkeeping: the product of the squared frequencies with the field, over that without it, has to equal ε(0)/ε∞ along q. Along x the product is 1.800, and 6.848/3.805 = 1.800. Along y the product is 1.890, and 7.403/3.916 = 1.890. Along z the product is 2.025, and 8.238/4.068 = 2.025.

Over all directions the highest polar vibration reaches 888 cm⁻¹, against 855 without the field.

## Error bars

The response was calculated again on the same structure on a mesh of 3×2×2, to see how much rests on the k-points. That run printed:

```
  ε∞ (high-frequency dielectric tensor):
        3.787586    -0.143567    -0.082168
       -0.143566     3.885932     0.027372
       -0.082172     0.027373     4.043886
  Born effective charges Z* (e; rows j = field, columns β = displacement):
    site 0:
        -1.55948    0.11742    0.21123
         0.06740   -1.61284    0.55506
         0.56113    1.34233   -3.07596
    site 1:
        -1.55948    0.11742    0.21123
         0.06740   -1.61284    0.55506
         0.56113    1.34233   -3.07596
    site 2:
        -1.72939    0.85851    0.10369
         1.24361   -2.18796   -0.19200
         0.33025   -0.17161   -1.10636
    site 3:
        -1.57456    0.30815    0.54487
         0.46122   -1.56831    0.93530
         0.22025    0.69328   -2.54483
    site 4:
        -1.90064    0.67611    0.84162
         0.04803   -1.59712   -0.65222
         0.62661   -1.27461   -2.07631
    site 5:
        -2.50920   -0.39766   -0.95808
         0.26168   -0.99334    0.01834
        -1.17149   -0.30993   -1.62756
    site 6:
        -2.15357   -0.76593   -0.48136
        -0.76558   -1.73063   -0.86147
        -0.38523   -0.79344   -2.29870
    site 7:
        -0.90845    0.18530    0.03961
        -0.47606   -3.48941    0.23559
         0.08754    0.64014   -0.83744
    site 8:
        -0.90845    0.18530    0.03961
        -0.47606   -3.48941    0.23559
         0.08754    0.64014   -0.83744
    site 9:
        -2.15357   -0.76593   -0.48136
        -0.76558   -1.73063   -0.86147
        -0.38523   -0.79344   -2.29870
    site 10:
        -2.50920   -0.39766   -0.95808
         0.26168   -0.99334    0.01834
        -1.17149   -0.30993   -1.62756
    site 11:
        -1.90064    0.67611    0.84162
         0.04803   -1.59712   -0.65222
         0.62661   -1.27461   -2.07631
    site 12:
        -1.57456    0.30815    0.54487
         0.46122   -1.56831    0.93530
         0.22025    0.69328   -2.54483
    site 13:
        -1.72939    0.85851    0.10369
         1.24361   -2.18796   -0.19200
         0.33025   -0.17161   -1.10636
    site 14:
         4.03960    0.60978    0.51296
        -0.19636    3.51474   -0.04853
         0.15094   -0.12702    3.26549
    site 15:
         4.03960    0.60978    0.51296
        -0.19636    3.51474   -0.04853
         0.15094   -0.12702    3.26549
    site 16:
         3.09406   -0.63491   -0.08645
        -0.16995    3.34206    0.29975
        -0.15641    0.42852    3.27404
    site 17:
         3.09406   -0.63491   -0.08645
        -0.16995    3.34206    0.29975
        -0.15641    0.42852    3.27404
    site 18:
         2.02278   -0.28406   -0.56500
        -0.03853    4.19431   -0.00477
        -0.32638   -0.43709    2.89077
    site 19:
         2.02278   -0.28406   -0.56500
        -0.03853    4.19431   -0.00477
        -0.32638   -0.43709    2.89077
    site 20:
         3.17885   -0.67270   -0.16309
        -0.43548    2.12851   -0.28505
         0.06279    0.00944    4.13685
    site 21:
         3.17885   -0.67270   -0.16309
        -0.43548    2.12851   -0.28505
         0.06279    0.00944    4.13685
  Z* charge neutrality: 2.562e-4 e pre-enforcement
```

Its mean ε∞ is 3.9058, and its Born charges differ from the first run's by at most 0.006 e. Our DFT code warns that this run's mesh is coarse for a field.

The mean of ε∞ is 3.93 ± 0.03. Worked out again, it changes by 0.024 with the field's response from the other k-mesh.

The mean static permittivity is 7.50 ± 0.03. Worked out again, it changes by 0.009 with every frequency raised by 0.10%, as the tests moved the first frozen mode, with its noise added in quadrature; by 0.022 with the field's response from the other k-mesh. In quadrature those give 0.023.

The error bars are numerical, and rounded up. They leave out the functional's own error, which is usually the larger, and all effects of temperature.

```
Our DFT code, HSE06 with spin, ε∞ and the Born charges: 22 atoms (P-1 at rest), 3×2×2 k-points, 500 eV, 35 s on one NVIDIA GB200 GPU
Our DFT code, HSE06 with spin, ε∞ and the Born charges on the finer mesh: 22 atoms (P-1 at rest), 4×3×3 k-points, 500 eV, 88 s on one NVIDIA GB200 GPU
```

## Limits

The static value is harmonic, at 0 K and fixed cell shape, and leaves out any conduction by ions or electrons.
